# The search for the structures of USb3Ir2 (part 1 of 5)

USb3Ir2 is treated as an alloy, with no charges. A search relaxed 10207 starts, in cells of up to 60 atoms, and found 723 distinct states, numbered from the lowest. These energies come from the open learned potential PET-OMat (pet-omat-s v1.0.0), an open potential that learned PBE, not from DFT, and are for static structures at zero pressure. They are in meV per atom above the lowest state. A structure is given by its space group, its conventional cell in Å and degrees, and one atom of each site, with its Wyckoff position and fractional coordinates. Wave vectors and meshes refer to the primitive cell that was calculated, which isn't always the one printed. An atom's neighbours are those within 1.2 times the distance of its nearest, with each distance scaled by the two atoms' covalent radii, and any within the sum of those radii.

## The course of the search

Of the states, 1 lies within 5 meV/atom of the lowest, 1 within 10, 1 within 25, 35 within 50 and 287 within 100. After the first search, 3 more lineages each began from starts of their own, and then all were merged. Before the merger the first search ended at +31.0 meV/atom, and the others at +29.6, +31.0 and 0.0. Of the single starts from known types or random cells, 1 relaxed straight to the lowest state, or were merged with one that did; a search can also get there by changing other states. Within 50 meV/atom of it, starts reached 28 states, 1 of them only once and 0 twice. By the Chao1 estimate about 0 more in that range were missed.

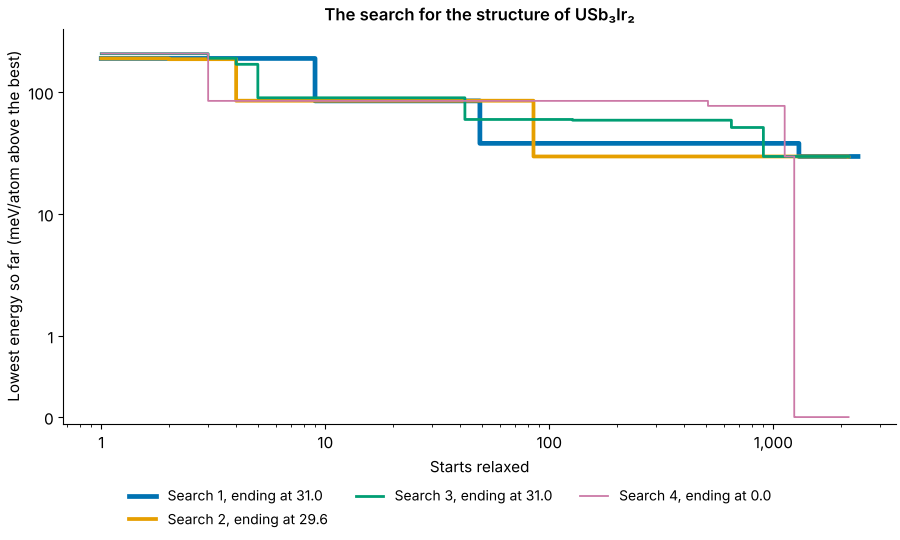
The lowest energy against the number of starts in 4 independent searches, which ended at 31.0, 29.6, 31.0 and 0.0 meV/atom above the lowest state. The curves use each state's final energy, so a curve can fall below the end that its search recorded. They were then merged, and 1,320 more starts, not shown, found nothing lower. The energy axis is linear up to 1 meV/atom and logarithmic above.

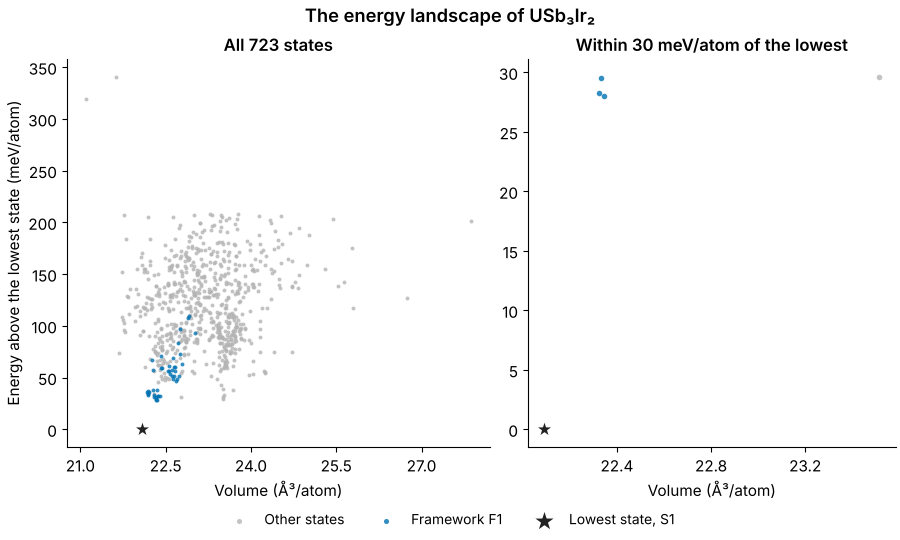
The energy and volume of the 723 states that the search relaxed fully, of which 5 lie within 30 meV/atom of the lowest. The lowest, S1, has space group C2 and 22.09 Å³/atom. Only the lower starts were followed to the end, so high states are under-counted. A framework's colour marks any state that loosely matches its geometry, in a cell of any size.

## The low-lying structures

S1, with 24 atoms in the cell that was calculated:
C2; a 9.168, b 15.889, c 7.279, α 90.0, β 90.0, γ 90.0
U 4c 0.000 0.000 0.250
U 2b 0.500 0.833 0.500
U 2a 0.000 0.667 0.000
Sb 4c 0.131 0.542 0.680
Sb 4c 0.252 0.664 0.319
Sb 4c 0.631 0.958 0.181
Sb 4c 0.378 0.705 0.819
Sb 4c 0.753 0.837 0.819
Sb 4c 0.878 0.794 0.319
Ir 4c 0.725 0.575 0.000
Ir 2a 0.000 0.850 0.000
Ir 4c 0.225 0.925 0.500
Ir 2b 0.500 0.650 0.500
Ir 2a 0.500 0.833 0.000
Ir 2b 0.000 0.667 0.500
U has 9 or 14 neighbours at 2.90–3.64 Å (uncounted ones from 3.64); Sb has 7 neighbours at 2.63–3.77 Å (uncounted ones from 3.45); Ir has 7 or 8 neighbours at 2.63–3.64 Å.
Volume 22.09 Å³/atom. Energy 0.0 meV/atom.

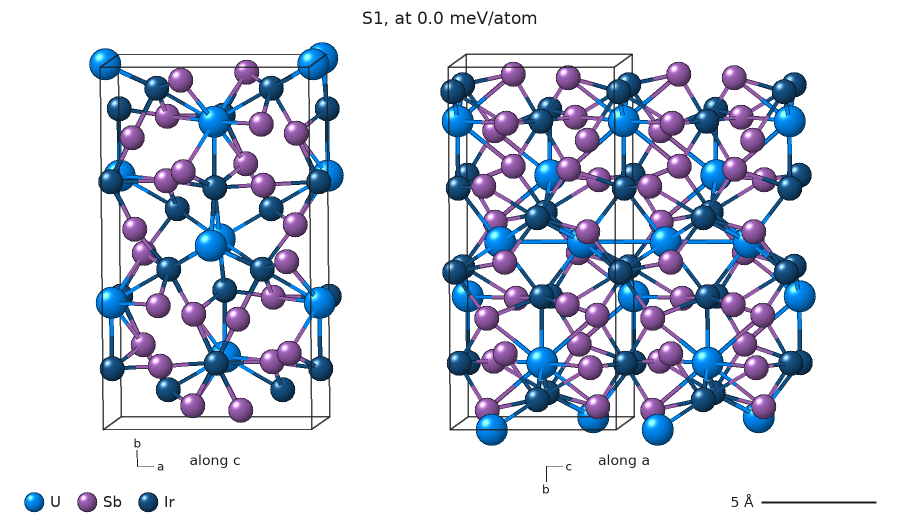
S1, at 0.0 meV/atom, seen along c (left) and along a (right), with its conventional cell outlined.

S2, with 48 atoms in the cell that was calculated:
P1; a 7.247, b 9.211, c 16.069, α 90.5, β 90.1, γ 90.2
U 0.733 0.454 0.513
U 0.869 0.795 0.449
U 0.545 0.973 0.341
U 0.021 0.479 0.168
U 0.763 0.976 0.004
U 0.264 0.981 0.003
U 0.525 0.475 0.844
U 0.007 0.976 0.674
Sb 0.337 0.347 0.046
Sb 0.700 0.230 0.169
Sb 0.700 0.080 0.538
Sb 0.204 0.101 0.208
Sb 0.331 0.225 0.668
Sb 0.834 0.859 0.205
Sb 0.694 0.601 0.297
Sb 0.342 0.735 0.160
Sb 0.698 0.605 0.045
Sb 0.330 0.360 0.298
Sb 0.190 0.101 0.463
Sb 0.840 0.245 0.341
Sb 0.325 0.839 0.548
Sb 0.689 0.722 0.668
Sb 0.838 0.341 0.964
Sb 0.196 0.601 0.718
Sb 0.195 0.223 0.840
Sb 0.838 0.349 0.712
Sb 0.693 0.096 0.799
Sb 0.200 0.474 0.502
Sb 0.211 0.740 0.329
Sb 0.333 0.857 0.802
Sb 0.195 0.608 0.962
Sb 0.833 0.730 0.840
Ir 0.016 0.751 0.078
Ir 0.016 0.498 0.349
Ir 0.513 0.228 0.419
Ir 0.019 0.201 0.079
Ir 0.522 0.705 0.433
Ir 0.522 0.982 0.150
Ir 0.997 0.982 0.337
Ir 0.514 0.480 0.170
Ir 0.006 0.237 0.581
Ir 0.013 0.977 0.857
Ir 0.516 0.752 0.930
Ir 0.003 0.692 0.584
Ir 0.515 0.202 0.929
Ir 0.514 0.471 0.678
Ir 0.010 0.475 0.840
Ir 0.510 0.974 0.671
U has 8 to 13 neighbours at 2.56–3.63 Å (uncounted ones from 3.45); Sb has 5 to 8 neighbours at 2.62–3.91 Å (uncounted ones from 3.39); Ir has 5 to 8 neighbours at 2.56–3.73 Å (uncounted ones from 2.82).
Volume 22.34 Å³/atom. Energy +28.0 meV/atom.

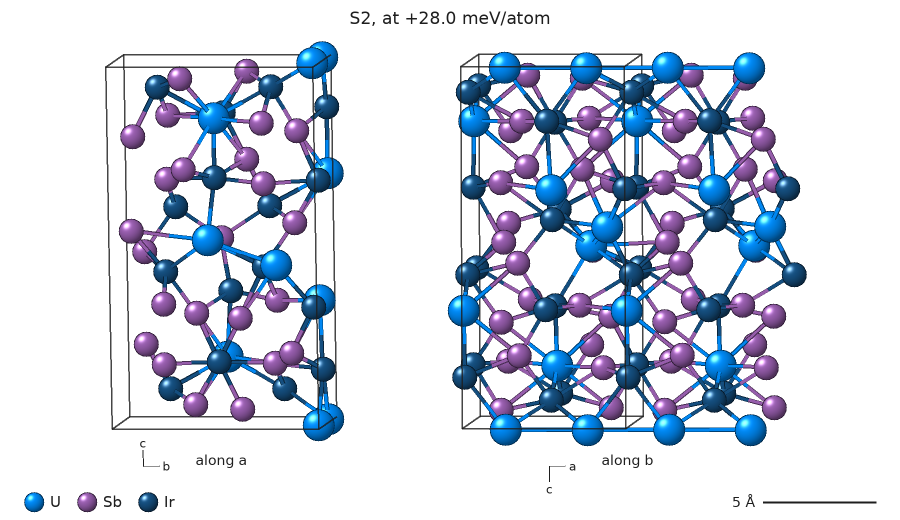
S2, at +28.0 meV/atom, seen along a (left) and along b (right), with its conventional cell outlined.

S3, with 48 atoms in the cell that was calculated:
P1; a 7.263, b 9.244, c 15.961, α 89.9, β 89.9, γ 89.8
U 0.240 0.528 0.505
U 0.490 0.029 0.343
U 0.959 0.510 0.175
U 0.645 0.266 0.138
U 0.761 0.010 0.997
U 0.483 0.524 0.836
U 0.976 0.026 0.667
U 0.741 0.524 0.504
Sb 0.161 0.162 0.462
Sb 0.662 0.655 0.046
Sb 0.297 0.771 0.175
Sb 0.304 0.900 0.546
Sb 0.807 0.907 0.210
Sb 0.664 0.772 0.665
Sb 0.169 0.145 0.212
Sb 0.302 0.406 0.299
Sb 0.294 0.410 0.047
Sb 0.669 0.653 0.303
Sb 0.805 0.897 0.464
Sb 0.164 0.773 0.345
Sb 0.296 0.028 0.007
Sb 0.664 0.161 0.545
Sb 0.307 0.280 0.668
Sb 0.166 0.665 0.962
Sb 0.805 0.405 0.712
Sb 0.807 0.775 0.836
Sb 0.169 0.647 0.709
Sb 0.309 0.902 0.796
Sb 0.796 0.285 0.329
Sb 0.658 0.152 0.801
Sb 0.810 0.394 0.961
Sb 0.175 0.272 0.842
Ir 0.985 0.240 0.080
Ir 0.984 0.528 0.364
Ir 0.485 0.754 0.431
Ir 0.982 0.764 0.092
Ir 0.483 0.302 0.428
Ir 0.490 0.020 0.159
Ir 0.983 0.028 0.339
Ir 0.500 0.522 0.174
Ir 0.987 0.753 0.580
Ir 0.986 0.027 0.834
Ir 0.491 0.258 0.937
Ir 0.984 0.297 0.583
Ir 0.491 0.792 0.924
Ir 0.487 0.526 0.650
Ir 0.992 0.525 0.838
Ir 0.490 0.028 0.671
U has 6 to 11 neighbours at 2.57–3.63 Å (uncounted ones from 3.35); Sb has 5 to 8 neighbours at 2.62–3.97 Å (uncounted ones from 3.41); Ir has 6 to 8 neighbours at 2.57–3.73 Å (uncounted ones from 2.80).
Volume 22.32 Å³/atom. Energy +28.3 meV/atom.

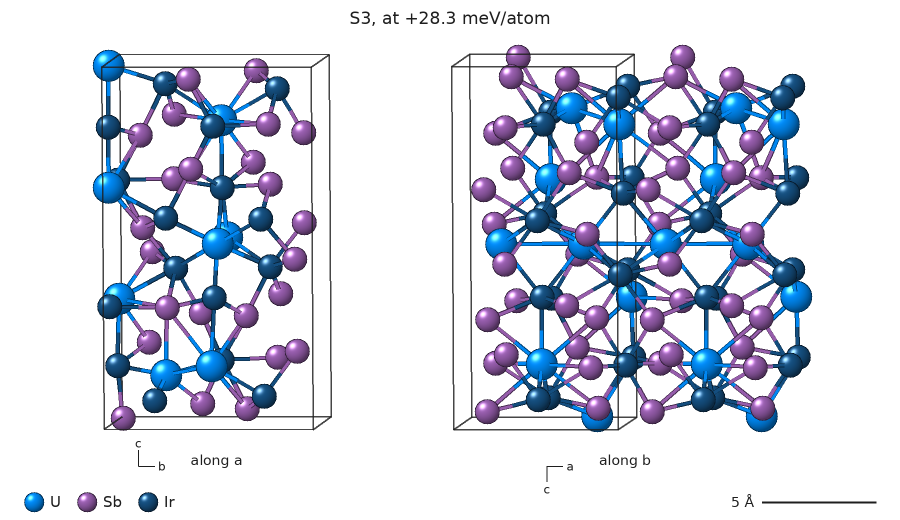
S3, at +28.3 meV/atom, seen along a (left) and along b (right), with its conventional cell outlined.

S4, with 48 atoms in the cell that was calculated:
P1; a 7.280, b 9.246, c 15.927, α 89.6, β 89.9, γ 89.9
U 0.237 0.517 0.508
U 0.828 0.266 0.371
U 0.514 0.015 0.335
U 0.998 0.501 0.167
U 0.250 0.006 0.006
U 0.750 0.012 0.006
U 0.506 0.510 0.842
U 0.017 0.015 0.677
Sb 0.684 0.638 0.049
Sb 0.323 0.758 0.170
Sb 0.192 0.132 0.463
Sb 0.820 0.885 0.209
Sb 0.685 0.762 0.676
Sb 0.187 0.129 0.212
Sb 0.324 0.386 0.300
Sb 0.690 0.246 0.181
Sb 0.329 0.372 0.050
Sb 0.683 0.632 0.299
Sb 0.821 0.882 0.465
Sb 0.191 0.762 0.343
Sb 0.679 0.139 0.550
Sb 0.324 0.267 0.671
Sb 0.185 0.635 0.966
Sb 0.827 0.388 0.710
Sb 0.825 0.764 0.846
Sb 0.183 0.635 0.715
Sb 0.324 0.888 0.803
Sb 0.702 0.521 0.506
Sb 0.331 0.877 0.549
Sb 0.687 0.133 0.800
Sb 0.823 0.376 0.966
Sb 0.184 0.258 0.843
Ir 0.004 0.231 0.082
Ir 0.002 0.509 0.340
Ir 0.506 0.748 0.426
Ir 0.004 0.780 0.082
Ir 0.493 0.298 0.438
Ir 0.501 0.005 0.147
Ir 0.992 0.015 0.337
Ir 0.508 0.505 0.174
Ir 0.005 0.766 0.591
Ir 0.005 0.010 0.859
Ir 0.506 0.236 0.930
Ir 0.005 0.263 0.584
Ir 0.503 0.781 0.932
Ir 0.503 0.515 0.667
Ir 0.002 0.509 0.840
Ir 0.499 0.012 0.674
U has 7 to 11 neighbours at 2.62–3.64 Å (uncounted ones from 3.35); Sb has 5 to 8 neighbours at 2.62–3.90 Å (uncounted ones from 3.43); Ir has 6 to 8 neighbours at 2.62–3.77 Å (uncounted ones from 2.94).
Volume 22.33 Å³/atom. Energy +29.5 meV/atom.

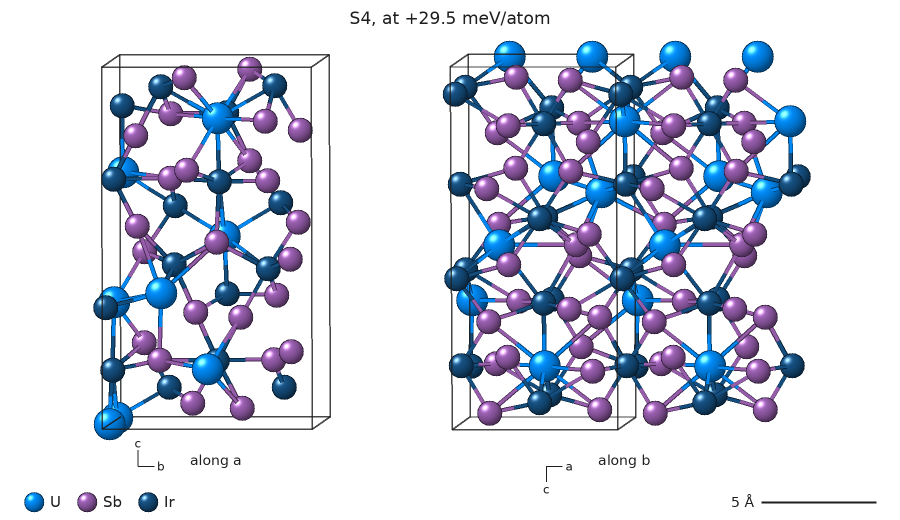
S4, at +29.5 meV/atom, seen along a (left) and along b (right), with its conventional cell outlined.

S5, with 6 atoms in the cell that was calculated:
Pm; a 5.023, b 4.283, c 6.942, α 90.0, β 109.1, γ 90.0
U 1a 0.404 0.000 0.988
Sb 1b 0.859 0.500 0.861
Sb 1a 0.390 0.000 0.484
Sb 1b 0.850 0.500 0.344
Ir 1a 0.962 0.000 0.116
Ir 1b 0.284 0.500 0.706
U has 4 neighbours at 2.65–2.83 Å; Sb has 5 or 8 neighbours at 2.69–3.48 Å (uncounted ones from 3.34, among them Sb); Ir has 5 or 7 neighbours at 2.65–2.83 Å (uncounted ones from 2.83).
Volume 23.51 Å³/atom. Energy +29.6 meV/atom.

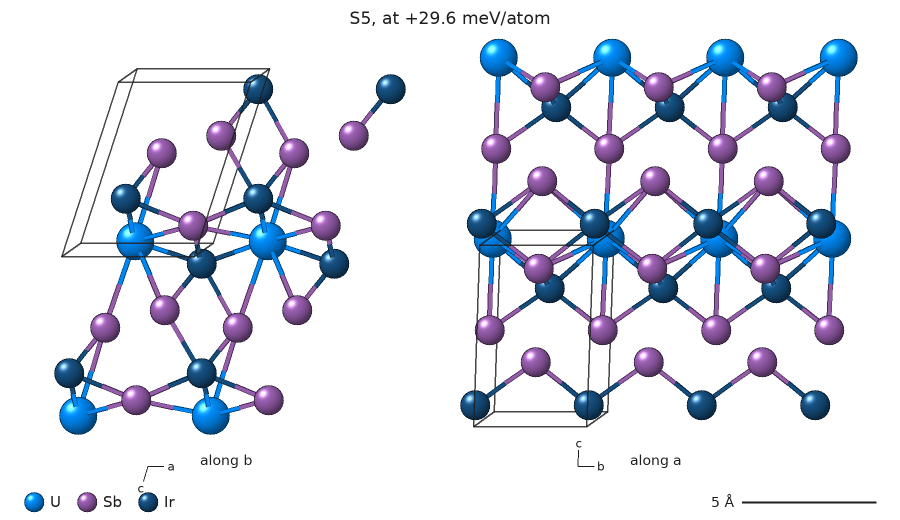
S5, at +29.6 meV/atom, seen along b (left) and along a (right), with its conventional cell outlined.

S6, with 48 atoms in the cell that was calculated:
P1; a 9.250, b 11.723, c 11.729, α 85.7, β 67.0, γ 66.8
U 0.883 0.123 0.123
U 0.621 0.378 0.376
U 0.240 0.430 0.097
U 0.500 0.838 0.164
U 0.123 0.857 0.864
U 0.730 0.929 0.586
U 0.007 0.330 0.662
U 0.326 0.053 0.787
Sb 0.530 0.794 0.880
Sb 0.589 0.494 0.821
Sb 0.283 0.142 0.057
Sb 0.212 0.716 0.112
Sb 0.832 0.576 0.248
Sb 0.284 0.382 0.799
Sb 0.960 0.362 0.954
Sb 0.910 0.674 0.005
Sb 0.974 0.618 0.699
Sb 0.536 0.552 0.133
Sb 0.223 0.454 0.371
Sb 0.655 0.259 0.933
Sb 0.402 0.607 0.601
Sb 0.031 0.302 0.381
Sb 0.093 0.000 0.317
Sb 0.791 0.635 0.544
Sb 0.720 0.207 0.611
Sb 0.793 0.887 0.293
Sb 0.466 0.870 0.450
Sb 0.417 0.170 0.520
Sb 0.480 0.121 0.209
Sb 0.044 0.045 0.633
Sb 0.718 0.953 0.868
Sb 0.161 0.760 0.421
Ir 0.773 0.923 0.074
Ir 0.497 0.661 0.343
Ir 0.521 0.332 0.177
Ir 0.736 0.428 0.573
Ir 0.974 0.329 0.175
Ir 0.250 0.586 0.916
Ir 0.008 0.666 0.325
Ir 0.752 0.582 0.913
Ir 0.269 0.421 0.580
Ir 0.996 0.143 0.852
Ir 0.990 0.838 0.662
Ir 0.222 0.938 0.063
Ir 0.470 0.826 0.672
Ir 0.757 0.104 0.394
Ir 0.501 0.164 0.825
Ir 0.252 0.088 0.417
U has 8 to 12 neighbours at 2.60–3.83 Å (uncounted ones from 3.38); Sb has 5 to 8 neighbours at 2.61–3.79 Å (uncounted ones from 3.42); Ir has 5 to 8 neighbours at 2.60–3.81 Å (uncounted ones from 2.81).
Volume 22.33 Å³/atom. Energy +31.0 meV/atom.

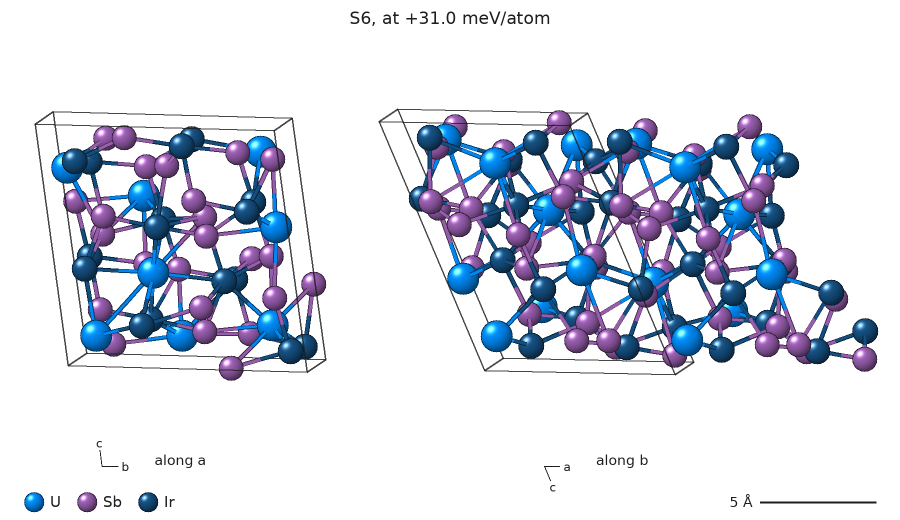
S6, at +31.0 meV/atom, seen along a (left) and along b (right), with its conventional cell outlined.

S7, with 12 atoms in the cell that was calculated:
P-421m; a 6.478, b 6.478, c 6.510, α 90.0, β 90.0, γ 90.0
U 2a 0.500 0.500 0.000
Sb 4e 0.178 0.322 0.376
Sb 2c 0.000 0.500 0.924
Ir 4e 0.773 0.273 0.239
U has 8 neighbours at 2.78–3.28 Å; Sb has 5 or 8 neighbours at 2.65–3.42 Å (uncounted ones from 3.27, among them Sb); Ir has 6 neighbours at 2.65–2.79 Å.
Volume 22.77 Å³/atom. Energy +31.1 meV/atom.

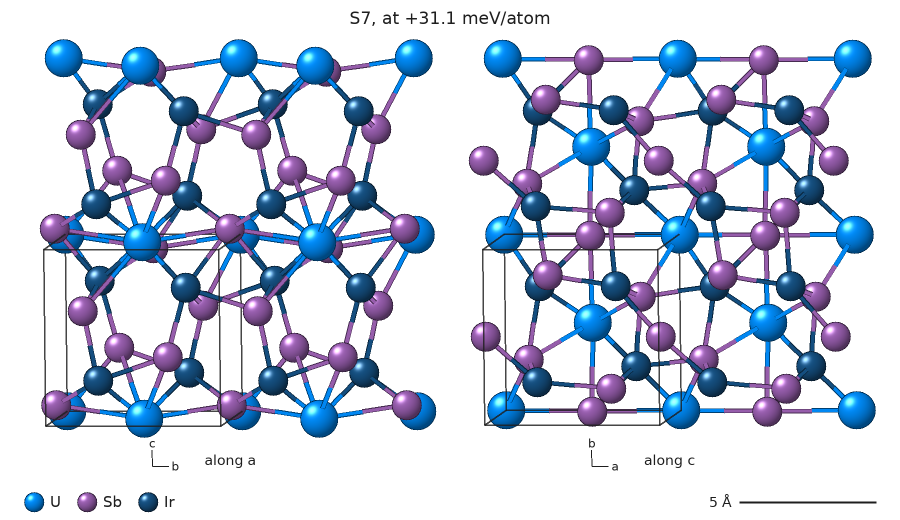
S7, at +31.1 meV/atom, seen along a (left) and along c (right), with its conventional cell outlined.

S8, with 48 atoms in the cell that was calculated:
P1; a 9.199, b 9.216, c 14.536, α 90.0, β 90.0, γ 119.7
U 0.998 0.000 0.875
U 0.331 0.669 0.751
U 0.663 0.334 0.992
U 0.995 0.004 0.128
U 0.007 0.039 0.390
U 0.330 0.677 0.252
U 0.691 0.368 0.477
U 0.881 0.633 0.335
Sb 0.992 0.000 0.649
Sb 0.917 0.596 0.840
Sb 0.659 0.581 0.660
Sb 0.081 0.677 0.592
Sb 0.584 0.672 0.910
Sb 0.328 0.921 0.910
Sb 0.583 0.921 0.593
Sb 0.415 0.092 0.661
Sb 0.673 0.083 0.841
Sb 0.907 0.333 0.658
Sb 0.402 0.329 0.840
Sb 0.080 0.415 0.910
Sb 0.320 0.415 0.588
Sb 0.663 0.587 0.152
Sb 0.083 0.682 0.091
Sb 0.589 0.688 0.412
Sb 0.318 0.921 0.410
Sb 0.589 0.917 0.091
Sb 0.413 0.091 0.154
Sb 0.664 0.077 0.335
Sb 0.916 0.336 0.160
Sb 0.411 0.339 0.336
Sb 0.063 0.432 0.405
Sb 0.316 0.411 0.090
Ir 0.847 0.155 0.002
Ir 0.293 0.153 0.999
Ir 0.149 0.319 0.748
Ir 0.864 0.734 0.504
Ir 0.158 0.854 0.751
Ir 0.690 0.843 0.751
Ir 0.331 0.670 0.001
Ir 0.664 0.335 0.757
Ir 0.826 0.164 0.498
Ir 0.360 0.189 0.499
Ir 0.148 0.313 0.253
Ir 0.848 0.703 0.998
Ir 0.146 0.862 0.250
Ir 0.714 0.851 0.249
Ir 0.329 0.673 0.499
Ir 0.671 0.341 0.253
U has 8 to 13 neighbours at 2.61–3.82 Å (uncounted ones from 3.40); Sb has 5 to 8 neighbours at 2.61–3.78 Å (uncounted ones from 3.41); Ir has 5 to 8 neighbours at 2.61–3.66 Å (uncounted ones from 2.83).
Volume 22.30 Å³/atom. Energy +31.4 meV/atom.

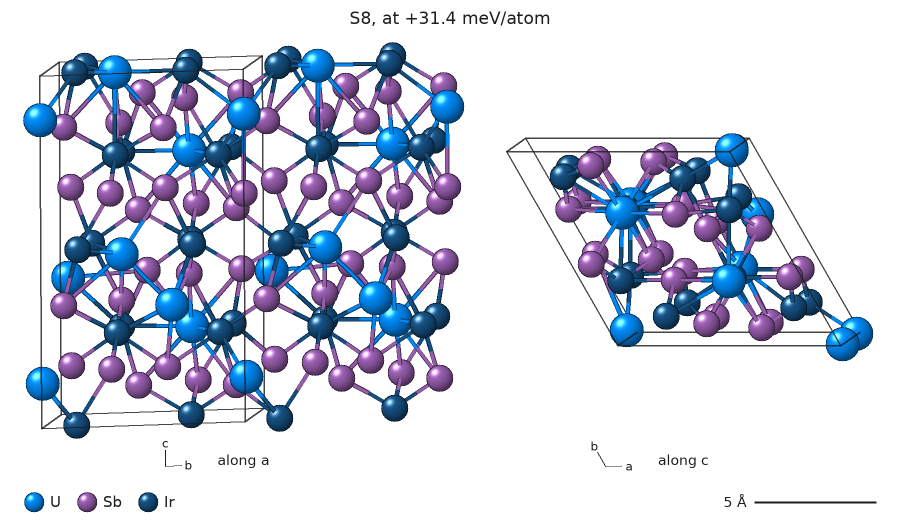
S8, at +31.4 meV/atom, seen along a (left) and along c (right), with its conventional cell outlined.

S9, with 24 atoms in the cell that was calculated:
Pm; a 6.874, b 4.294, c 19.115, α 90.0, β 90.7, γ 90.0
U 1a 0.086 0.000 0.103
U 1b 0.682 0.500 0.462
U 1a 0.353 0.000 0.352
U 1a 0.836 0.000 0.851
Sb 1b 0.325 0.500 0.215
Sb 1a 0.590 0.000 0.098
Sb 1b 0.848 0.500 0.207
Sb 1a 0.841 0.000 0.351
Sb 1b 0.176 0.500 0.464
Sb 1b 0.850 0.500 0.719
Sb 1a 0.175 0.000 0.601
Sb 1a 0.696 0.000 0.594
Sb 1b 0.359 0.500 0.719
Sb 1b 0.082 0.500 0.967
Sb 1a 0.355 0.000 0.847
Sb 1b 0.597 0.500 0.964
Ir 1a 0.100 0.000 0.243
Ir 1b 0.342 0.500 0.072
Ir 1a 0.428 0.000 0.492
Ir 1b 0.597 0.500 0.317
Ir 1a 0.612 0.000 0.737
Ir 1b 0.933 0.500 0.576
Ir 1a 0.852 0.000 0.991
Ir 1b 0.099 0.500 0.827
U has 4 to 10 neighbours at 2.66–3.75 Å (uncounted ones from 3.36); Sb has 3 to 8 neighbours at 2.67–3.56 Å (uncounted ones from 3.28); Ir has 5 to 7 neighbours at 2.66–2.84 Å (uncounted ones from 2.80).
Volume 23.51 Å³/atom. Energy +31.5 meV/atom.

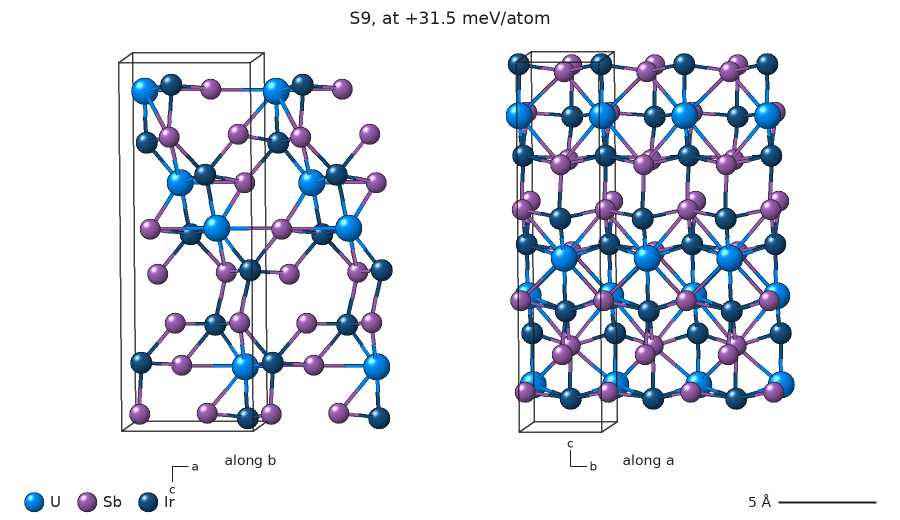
S9, at +31.5 meV/atom, seen along b (left) and along a (right), with its conventional cell outlined.

S10, with 48 atoms in the cell that was calculated:
P1; a 9.198, b 11.744, c 11.755, α 76.5, β 67.2, γ 67.2
U 0.993 0.385 0.637
U 0.317 0.940 0.406
U 0.664 0.835 0.833
U 0.115 0.222 0.395
U 0.010 0.857 0.140
U 0.002 0.113 0.882
U 0.341 0.421 0.901
U 0.676 0.325 0.329
Sb 0.005 0.600 0.398
Sb 0.921 0.995 0.674
Sb 0.680 0.296 0.613
Sb 0.579 0.630 0.452
Sb 0.336 0.879 0.698
Sb 0.599 0.070 0.248
Sb 0.416 0.172 0.496
Sb 0.678 0.864 0.542
Sb 0.938 0.050 0.361
Sb 0.413 0.116 0.795
Sb 0.091 0.754 0.572
Sb 0.337 0.943 0.125
Sb 0.924 0.489 0.178
Sb 0.678 0.792 0.118
Sb 0.086 0.707 0.883
Sb 0.593 0.131 0.947
Sb 0.345 0.378 0.192
Sb 0.594 0.575 0.751
Sb 0.419 0.671 0.994
Sb 0.687 0.358 0.040
Sb 0.921 0.548 0.867
Sb 0.414 0.607 0.298
Sb 0.089 0.249 0.073
Sb 0.332 0.447 0.623
Ir 0.852 0.656 0.656
Ir 0.306 0.920 0.920
Ir 0.172 0.823 0.325
Ir 0.853 0.421 0.425
Ir 0.135 0.114 0.625
Ir 0.648 0.835 0.338
Ir 0.334 0.659 0.669
Ir 0.673 0.082 0.579
Ir 0.862 0.140 0.142
Ir 0.302 0.412 0.419
Ir 0.159 0.327 0.825
Ir 0.847 0.920 0.921
Ir 0.174 0.578 0.078
Ir 0.694 0.329 0.824
Ir 0.333 0.157 0.171
Ir 0.672 0.576 0.085
U has 6 to 12 neighbours at 2.60–4.08 Å (uncounted ones from 3.36); Sb has 5 to 8 neighbours at 2.61–3.79 Å (uncounted ones from 3.32); Ir has 6 to 8 neighbours at 2.60–3.71 Å (uncounted ones from 2.82).
Volume 22.37 Å³/atom. Energy +31.9 meV/atom.

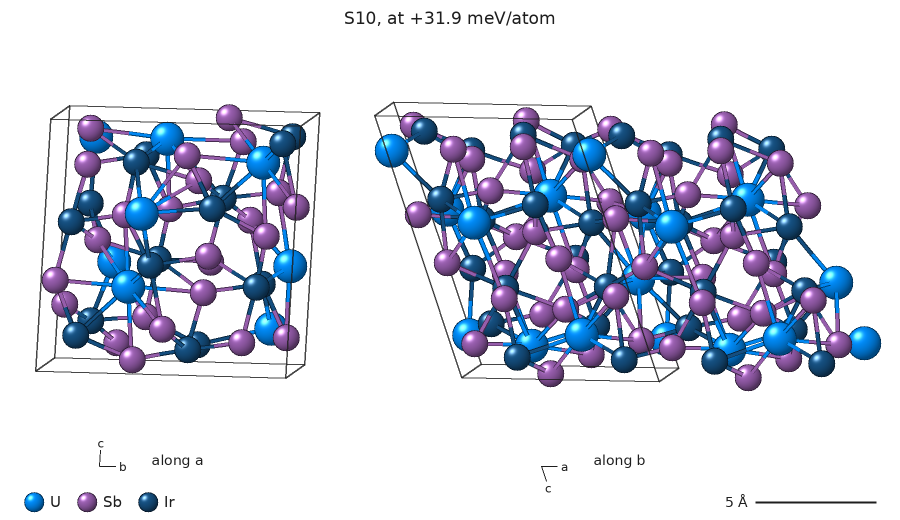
S10, at +31.9 meV/atom, seen along a (left) and along b (right), with its conventional cell outlined.

S11, with 48 atoms in the cell that was calculated:
P1; a 9.202, b 9.238, c 14.534, α 89.9, β 89.9, γ 60.3
U 0.998 0.006 0.376
U 0.017 0.969 0.121
U 0.334 0.332 0.252
U 0.677 0.662 0.003
U 0.884 0.378 0.163
U 0.006 0.996 0.860
U 0.336 0.336 0.761
U 0.667 0.673 0.504
Sb 0.675 0.923 0.162
Sb 0.923 0.670 0.340
Sb 0.594 0.085 0.408
Sb 0.068 0.576 0.094
Sb 0.591 0.320 0.089
Sb 0.322 0.598 0.410
Sb 0.668 0.418 0.347
Sb 0.420 0.667 0.160
Sb 0.416 0.916 0.343
Sb 0.326 0.086 0.092
Sb 0.085 0.326 0.409
Sb 0.000 0.006 0.604
Sb 0.676 0.921 0.658
Sb 0.915 0.673 0.841
Sb 0.592 0.081 0.912
Sb 0.086 0.586 0.590
Sb 0.585 0.336 0.589
Sb 0.327 0.592 0.916
Sb 0.670 0.419 0.841
Sb 0.410 0.675 0.659
Sb 0.416 0.915 0.840
Sb 0.920 0.412 0.659
Sb 0.335 0.087 0.589
Sb 0.080 0.328 0.914
Ir 0.321 0.842 0.002
Ir 0.869 0.257 0.997
Ir 0.149 0.148 0.249
Ir 0.854 0.844 0.498
Ir 0.716 0.154 0.251
Ir 0.158 0.690 0.246
Ir 0.333 0.333 0.000
Ir 0.679 0.663 0.247
Ir 0.306 0.854 0.500
Ir 0.846 0.311 0.501
Ir 0.170 0.170 0.751
Ir 0.852 0.852 0.001
Ir 0.667 0.170 0.751
Ir 0.169 0.668 0.753
Ir 0.336 0.336 0.496
Ir 0.668 0.670 0.747
U has 6 to 10 neighbours at 2.62–3.80 Å (uncounted ones from 3.38); Sb has 5 to 8 neighbours at 2.61–3.79 Å (uncounted ones from 3.39); Ir has 6 to 8 neighbours at 2.61–3.73 Å (uncounted ones from 2.84).
Volume 22.36 Å³/atom. Energy +32.3 meV/atom.

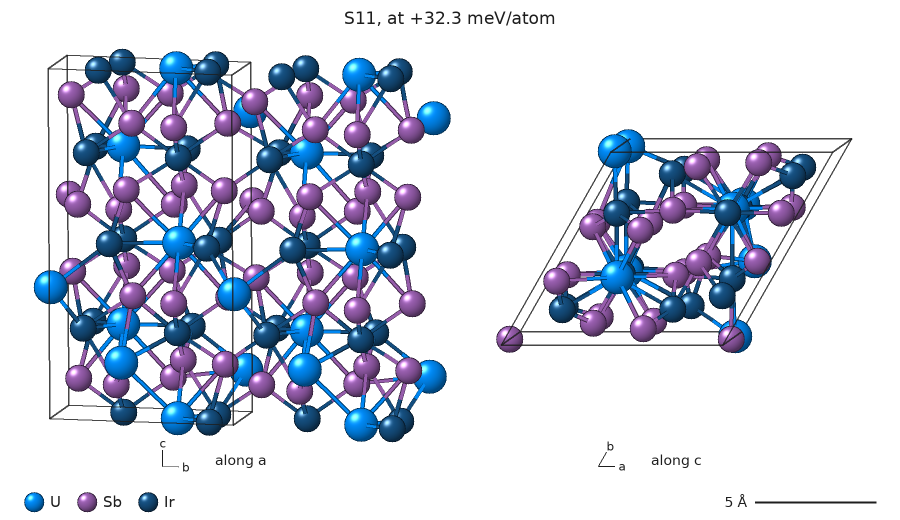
S11, at +32.3 meV/atom, seen along a (left) and along c (right), with its conventional cell outlined.

S12, with 48 atoms in the cell that was calculated:
P1; a 7.265, b 9.188, c 16.112, α 90.2, β 90.0, γ 90.1
U 0.255 0.491 0.492
U 0.501 0.984 0.655
U 0.021 0.492 0.830
U 0.177 0.917 0.800
U 0.259 0.988 0.002
U 0.762 0.985 0.994
U 0.505 0.484 0.157
U 0.023 0.985 0.322
Sb 0.825 0.736 0.656
Sb 0.693 0.355 0.948
Sb 0.333 0.237 0.830
Sb 0.191 0.858 0.531
Sb 0.811 0.115 0.781
Sb 0.689 0.236 0.324
Sb 0.325 0.637 0.702
Sb 0.692 0.744 0.828
Sb 0.332 0.624 0.950
Sb 0.679 0.375 0.696
Sb 0.823 0.124 0.532
Sb 0.189 0.243 0.656
Sb 0.688 0.861 0.449
Sb 0.334 0.731 0.327
Sb 0.184 0.355 0.029
Sb 0.829 0.608 0.284
Sb 0.828 0.232 0.154
Sb 0.187 0.366 0.285
Sb 0.331 0.113 0.197
Sb 0.714 0.488 0.486
Sb 0.334 0.119 0.450
Sb 0.691 0.864 0.198
Sb 0.827 0.614 0.034
Sb 0.190 0.737 0.157
Ir 0.014 0.765 0.918
Ir 0.009 0.491 0.668
Ir 0.503 0.260 0.570
Ir 0.008 0.199 0.912
Ir 0.505 0.714 0.564
Ir 0.511 0.987 0.858
Ir 0.015 0.984 0.659
Ir 0.507 0.491 0.826
Ir 0.009 0.233 0.406
Ir 0.012 0.987 0.142
Ir 0.508 0.756 0.071
Ir 0.010 0.736 0.407
Ir 0.508 0.216 0.066
Ir 0.509 0.483 0.333
Ir 0.010 0.484 0.157
Ir 0.505 0.986 0.324
U has 7 to 11 neighbours at 2.61–3.66 Å (uncounted ones from 3.35); Sb has 5 to 7 neighbours at 2.62–3.93 Å (uncounted ones from 3.39); Ir has 6 to 8 neighbours at 2.61–3.76 Å (uncounted ones from 2.88).
Volume 22.41 Å³/atom. Energy +32.5 meV/atom.

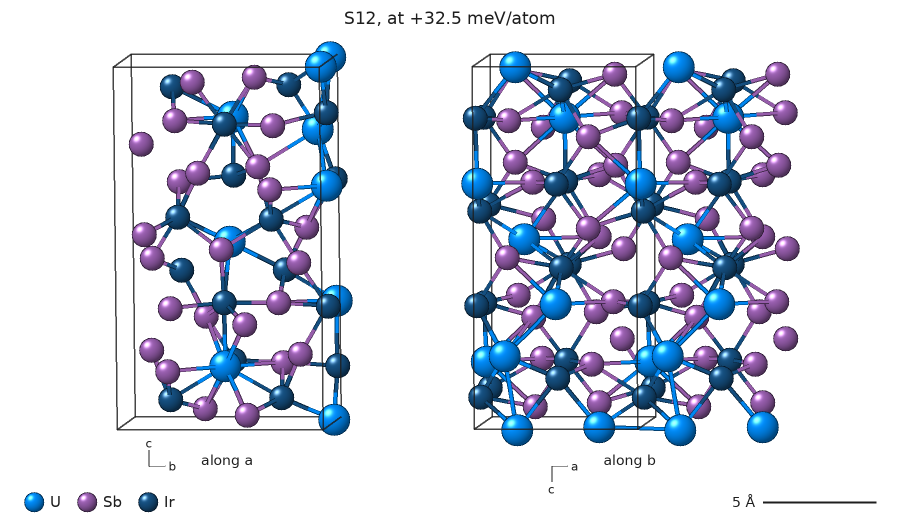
S12, at +32.5 meV/atom, seen along a (left) and along b (right), with its conventional cell outlined.

S13, with 48 atoms in the cell that was calculated:
P1; a 7.265, b 9.176, c 15.984, α 90.3, β 90.1, γ 90.1
U 0.741 0.995 0.004
U 0.258 0.498 0.506
U 0.132 0.925 0.820
U 0.987 0.498 0.831
U 0.730 0.499 0.502
U 0.251 0.993 0.009
U 0.479 0.491 0.170
U 0.986 0.995 0.337
Sb 0.309 0.252 0.840
Sb 0.674 0.359 0.958
Sb 0.793 0.131 0.786
Sb 0.174 0.861 0.538
Sb 0.427 0.988 0.676
Sb 0.811 0.757 0.666
Sb 0.674 0.754 0.840
Sb 0.295 0.642 0.714
Sb 0.665 0.392 0.703
Sb 0.309 0.624 0.961
Sb 0.172 0.265 0.665
Sb 0.805 0.130 0.546
Sb 0.308 0.742 0.339
Sb 0.672 0.866 0.462
Sb 0.806 0.615 0.295
Sb 0.162 0.358 0.041
Sb 0.167 0.374 0.299
Sb 0.806 0.240 0.167
Sb 0.668 0.247 0.340
Sb 0.309 0.118 0.210
Sb 0.668 0.872 0.209
Sb 0.308 0.128 0.460
Sb 0.166 0.745 0.167
Sb 0.798 0.617 0.048
Ir 0.986 0.507 0.647
Ir 0.989 0.762 0.934
Ir 0.487 0.272 0.578
Ir 0.987 0.201 0.925
Ir 0.489 0.998 0.858
Ir 0.490 0.724 0.579
Ir 0.019 0.000 0.668
Ir 0.493 0.502 0.835
Ir 0.989 0.994 0.155
Ir 0.987 0.265 0.426
Ir 0.484 0.765 0.081
Ir 0.985 0.718 0.425
Ir 0.488 0.495 0.351
Ir 0.487 0.222 0.078
Ir 0.990 0.491 0.169
Ir 0.490 0.994 0.336
U has 9 to 12 neighbours at 2.59–4.06 Å (uncounted ones from 3.42); Sb has 6 or 7 neighbours at 2.61–3.82 Å (uncounted ones from 3.15); Ir has 6 to 8 neighbours at 2.59–3.71 Å (uncounted ones from 2.91).
Volume 22.20 Å³/atom. Energy +32.7 meV/atom.

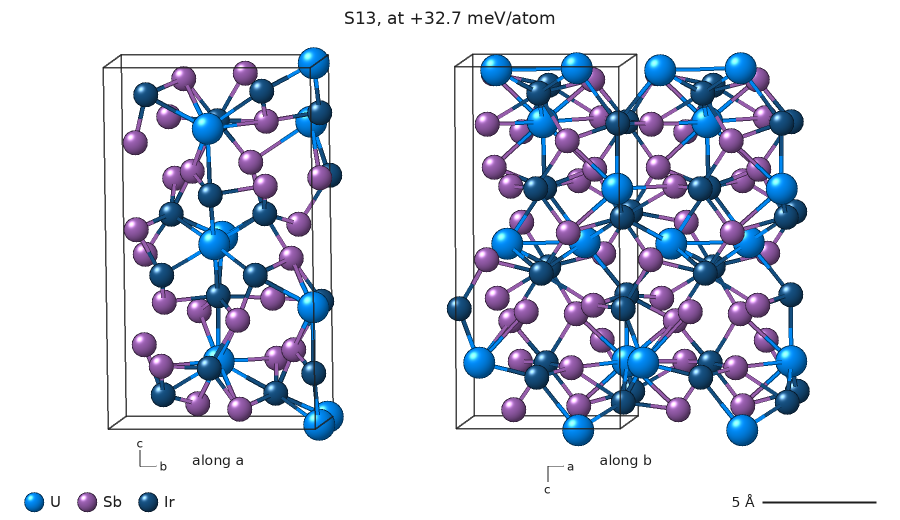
S13, at +32.7 meV/atom, seen along a (left) and along b (right), with its conventional cell outlined.

S14, with 6 atoms in the cell that was calculated:
Pm; a 5.020, b 4.283, c 6.946, α 90.0, β 109.0, γ 90.0
U 1a 0.545 0.000 0.992
Sb 1b 0.090 0.500 0.119
Sb 1a 0.561 0.000 0.496
Sb 1b 0.099 0.500 0.636
Ir 1a 0.988 0.000 0.865
Ir 1b 0.665 0.500 0.274
U has 4 neighbours at 2.64–2.83 Å; Sb has 5 or 8 neighbours at 2.69–3.48 Å (uncounted ones from 3.34, among them Sb); Ir has 5 or 7 neighbours at 2.64–2.83 Å (uncounted ones from 2.83).
Volume 23.53 Å³/atom. Energy +32.8 meV/atom.

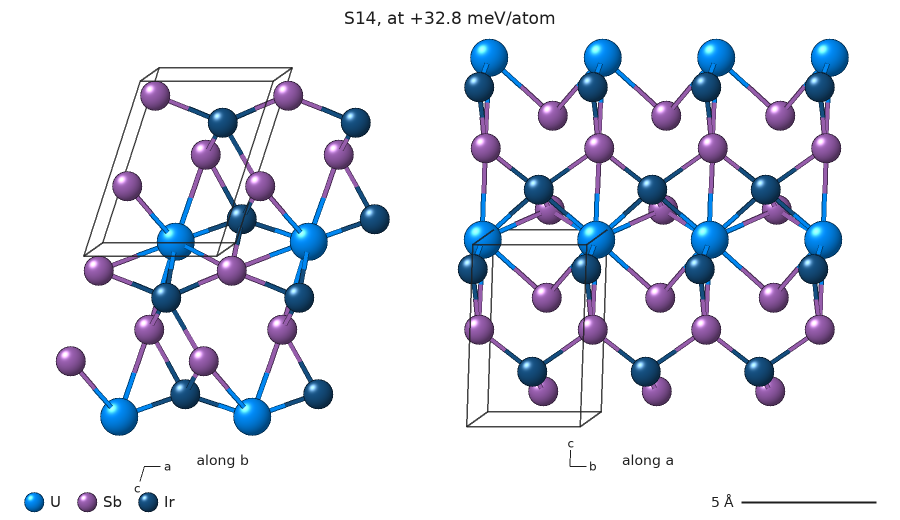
S14, at +32.8 meV/atom, seen along b (left) and along a (right), with its conventional cell outlined.

S15, with 48 atoms in the cell that was calculated:
P1; a 9.213, b 11.711, c 11.720, α 76.8, β 67.2, γ 67.2
U 0.007 0.878 0.116
U 0.003 0.621 0.374
U 0.339 0.904 0.420
U 0.672 0.824 0.833
U 0.013 0.366 0.625
U 0.629 0.134 0.974
U 0.340 0.407 0.918
U 0.672 0.324 0.341
Sb 0.433 0.117 0.812
Sb 0.414 0.169 0.506
Sb 0.337 0.945 0.133
Sb 0.339 0.877 0.704
Sb 0.089 0.744 0.573
Sb 0.089 0.197 0.388
Sb 0.923 0.038 0.366
Sb 0.924 0.985 0.675
Sb 0.681 0.291 0.621
Sb 0.680 0.858 0.547
Sb 0.597 0.624 0.452
Sb 0.588 0.064 0.266
Sb 0.417 0.611 0.299
Sb 0.414 0.669 0.999
Sb 0.337 0.444 0.634
Sb 0.329 0.380 0.207
Sb 0.084 0.248 0.074
Sb 0.021 0.130 0.852
Sb 0.923 0.538 0.866
Sb 0.922 0.489 0.177
Sb 0.096 0.692 0.885
Sb 0.674 0.365 0.049
Sb 0.681 0.792 0.120
Sb 0.589 0.569 0.756
Ir 0.847 0.913 0.920
Ir 0.854 0.642 0.652
Ir 0.711 0.815 0.326
Ir 0.312 0.414 0.426
Ir 0.158 0.819 0.326
Ir 0.164 0.083 0.593
Ir 0.341 0.660 0.665
Ir 0.675 0.077 0.585
Ir 0.854 0.417 0.425
Ir 0.838 0.154 0.162
Ir 0.725 0.320 0.820
Ir 0.336 0.911 0.919
Ir 0.162 0.320 0.825
Ir 0.153 0.595 0.106
Ir 0.340 0.162 0.161
Ir 0.671 0.579 0.083
U has 8 to 14 neighbours at 2.63–4.24 Å (uncounted ones from 3.47); Sb has 6 to 8 neighbours at 2.62–3.84 Å (uncounted ones from 3.39); Ir has 6 to 8 neighbours at 2.62–3.73 Å (uncounted ones from 2.87).
Volume 22.29 Å³/atom. Energy +33.0 meV/atom.

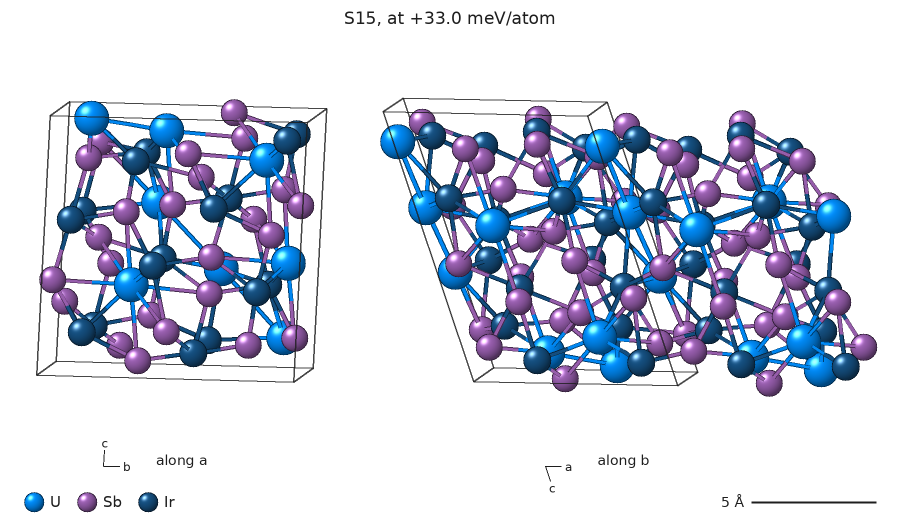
S15, at +33.0 meV/atom, seen along a (left) and along b (right), with its conventional cell outlined.

S16, with 48 atoms in the cell that was calculated:
P1; a 9.157, b 9.191, c 14.598, α 89.9, β 89.9, γ 60.1
U 0.002 0.985 0.382
U 0.998 0.000 0.127
U 0.332 0.330 0.249
U 0.663 0.667 0.005
U 0.994 0.998 0.872
U 0.014 0.962 0.611
U 0.329 0.328 0.748
U 0.873 0.378 0.665
Sb 0.917 0.404 0.159
Sb 0.664 0.417 0.339
Sb 0.083 0.318 0.406
Sb 0.585 0.326 0.090
Sb 0.328 0.080 0.089
Sb 0.588 0.073 0.407
Sb 0.413 0.905 0.340
Sb 0.673 0.916 0.159
Sb 0.909 0.665 0.341
Sb 0.403 0.671 0.159
Sb 0.081 0.586 0.091
Sb 0.322 0.581 0.410
Sb 0.676 0.648 0.512
Sb 0.664 0.411 0.849
Sb 0.083 0.321 0.909
Sb 0.589 0.309 0.586
Sb 0.319 0.078 0.590
Sb 0.587 0.082 0.908
Sb 0.407 0.912 0.843
Sb 0.670 0.919 0.662
Sb 0.918 0.667 0.840
Sb 0.417 0.658 0.659
Sb 0.069 0.568 0.596
Sb 0.317 0.590 0.910
Ir 0.848 0.846 0.998
Ir 0.291 0.850 0.001
Ir 0.143 0.697 0.252
Ir 0.859 0.272 0.494
Ir 0.155 0.143 0.248
Ir 0.694 0.150 0.250
Ir 0.332 0.330 0.999
Ir 0.663 0.664 0.241
Ir 0.845 0.837 0.501
Ir 0.316 0.830 0.500
Ir 0.152 0.688 0.748
Ir 0.851 0.293 0.002
Ir 0.144 0.147 0.748
Ir 0.712 0.149 0.751
Ir 0.329 0.324 0.499
Ir 0.672 0.659 0.752
U has 8 to 13 neighbours at 2.62–3.82 Å (uncounted ones from 3.41); Sb has 4 to 7 neighbours at 2.62–3.80 Å (uncounted ones from 3.16); Ir has 6 to 8 neighbours at 2.62–3.65 Å (uncounted ones from 2.85).
Volume 22.20 Å³/atom. Energy +33.7 meV/atom.

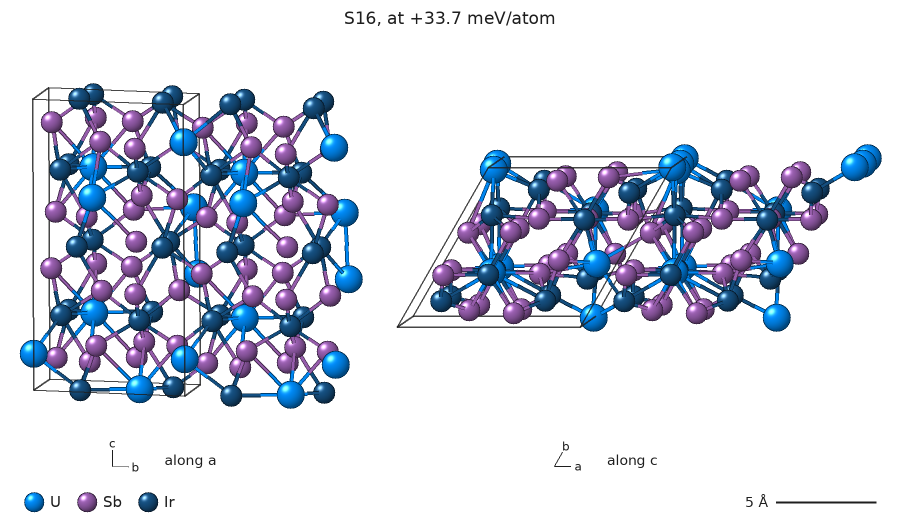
S16, at +33.7 meV/atom, seen along a (left) and along c (right), with its conventional cell outlined.

S17, with 12 atoms in the cell that was calculated:
Cm; a 9.103, b 9.098, c 6.463, α 90.0, β 90.0, γ 90.0
U 2a 0.001 0.000 0.642
U 2a 0.500 0.000 0.358
Sb 4b 0.750 0.250 0.500
Sb 4b 0.500 0.797 0.898
Sb 2a 0.203 0.000 0.102
Sb 2a 0.797 0.000 0.102
Ir 2a 0.676 0.000 0.707
Ir 2a 0.324 0.000 0.706
Ir 4b 0.500 0.676 0.293
U has 10 neighbours at 2.76–3.35 Å; Sb has 5 or 8 neighbours at 2.72–3.50 Å (uncounted ones from 3.46, among them Sb); Ir has 7 neighbours at 2.72–2.98 Å.
Volume 22.30 Å³/atom. Energy +34.4 meV/atom.

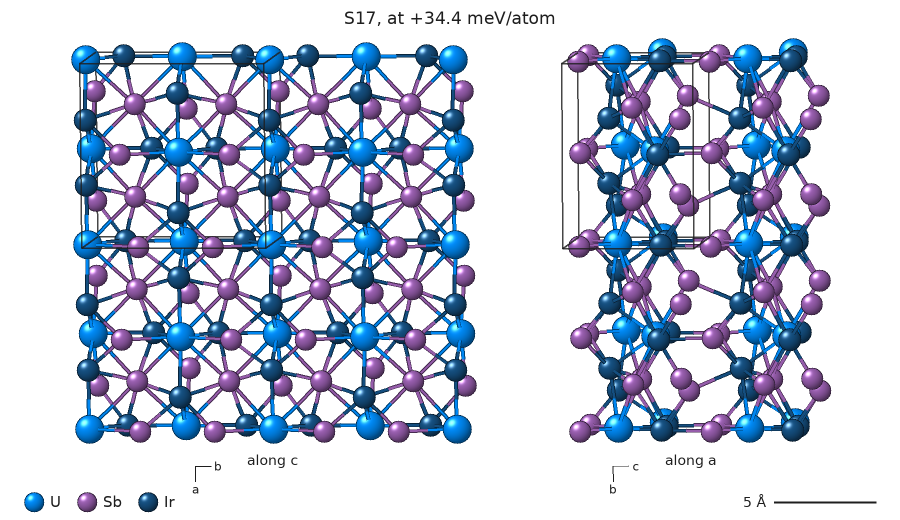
S17, at +34.4 meV/atom, seen along c (left) and along a (right), with its conventional cell outlined.

S18, with 48 atoms in the cell that was calculated:
P1; a 9.216, b 11.697, c 11.711, α 76.8, β 66.9, γ 67.1
U 0.006 0.131 0.865
U 0.997 0.369 0.630
U 0.325 0.171 0.165
U 0.991 0.630 0.376
U 0.970 0.881 0.136
U 0.660 0.584 0.080
U 0.336 0.665 0.667
U 0.371 0.790 0.950
Sb 0.669 0.105 0.562
Sb 0.317 0.884 0.206
Sb 0.076 0.825 0.506
Sb 0.421 0.060 0.857
Sb 0.923 0.115 0.286
Sb 0.403 0.251 0.425
Sb 0.666 0.802 0.616
Sb 0.322 0.955 0.636
Sb 0.577 0.010 0.327
Sb 0.585 0.703 0.384
Sb 0.083 0.138 0.451
Sb 0.672 0.374 0.548
Sb 0.904 0.936 0.741
Sb 0.328 0.385 0.699
Sb 0.088 0.320 0.001
Sb 0.413 0.547 0.367
Sb 0.919 0.613 0.796
Sb 0.673 0.295 0.115
Sb 0.328 0.456 0.133
Sb 0.581 0.525 0.830
Sb 0.593 0.212 0.880
Sb 0.083 0.638 0.956
Sb 0.664 0.869 0.050
Sb 0.914 0.426 0.243
Ir 0.681 0.079 0.080
Ir 0.147 0.353 0.347
Ir 0.848 0.180 0.670
Ir 0.152 0.579 0.575
Ir 0.304 0.177 0.670
Ir 0.841 0.907 0.401
Ir 0.667 0.332 0.333
Ir 0.328 0.917 0.418
Ir 0.707 0.579 0.572
Ir 0.141 0.853 0.850
Ir 0.837 0.674 0.172
Ir 0.153 0.065 0.060
Ir 0.270 0.680 0.183
Ir 0.852 0.398 0.899
Ir 0.658 0.824 0.840
Ir 0.333 0.421 0.915
U has 8 to 12 neighbours at 2.59–3.80 Å (uncounted ones from 3.46); Sb has 5 to 9 neighbours at 2.62–3.77 Å (uncounted ones from 3.13); Ir has 6 to 8 neighbours at 2.59–3.69 Å (uncounted ones from 2.81).
Volume 22.20 Å³/atom. Energy +34.6 meV/atom.

S19, with 48 atoms in the cell that was calculated:
P1; a 9.199, b 9.204, c 14.532, α 89.7, β 89.8, γ 60.0
U 0.043 0.986 0.628
U 0.020 0.988 0.877
U 0.691 0.656 0.759
U 0.355 0.318 0.001
U 0.017 0.980 0.131
U 0.757 0.340 0.438
U 0.371 0.311 0.500
U 0.048 0.955 0.344
Sb 0.609 0.072 0.841
Sb 0.617 0.306 0.654
Sb 0.697 0.897 0.595
Sb 0.698 0.392 0.909
Sb 0.944 0.661 0.911
Sb 0.943 0.414 0.598
Sb 0.115 0.587 0.661
Sb 0.105 0.317 0.840
Sb 0.352 0.075 0.660
Sb 0.355 0.575 0.841
Sb 0.427 0.907 0.909
Sb 0.440 0.657 0.585
Sb 0.617 0.070 0.336
Sb 0.614 0.315 0.158
Sb 0.691 0.897 0.090
Sb 0.691 0.630 0.286
Sb 0.952 0.656 0.407
Sb 0.932 0.404 0.091
Sb 0.110 0.570 0.157
Sb 0.112 0.309 0.340
Sb 0.348 0.068 0.157
Sb 0.377 0.557 0.349
Sb 0.425 0.918 0.412
Sb 0.440 0.659 0.091
Ir 0.167 0.140 0.999
Ir 0.178 0.686 0.001
Ir 0.331 0.833 0.747
Ir 0.821 0.041 0.482
Ir 0.876 0.842 0.753
Ir 0.871 0.289 0.748
Ir 0.689 0.654 0.991
Ir 0.357 0.323 0.749
Ir 0.342 0.825 0.252
Ir 0.166 0.152 0.504
Ir 0.165 0.705 0.499
Ir 0.719 0.135 0.001
Ir 0.868 0.822 0.246
Ir 0.872 0.281 0.255
Ir 0.692 0.649 0.489
Ir 0.358 0.318 0.248
U has 7 to 12 neighbours at 2.59–3.80 Å (uncounted ones from 3.40); Sb has 5 to 8 neighbours at 2.60–3.79 Å (uncounted ones from 3.15); Ir has 5 to 8 neighbours at 2.59–3.66 Å (uncounted ones from 2.83, among them Ir).
Volume 22.20 Å³/atom. Energy +35.7 meV/atom.

S20, with 48 atoms in the cell that was calculated:
P1; a 9.157, b 9.201, c 14.550, α 89.9, β 89.9, γ 60.2
U 0.001 0.985 0.373
U 0.998 0.985 0.114
U 0.332 0.319 0.246
U 0.996 0.992 0.893
U 0.981 0.025 0.629
U 0.319 0.331 0.745
U 0.665 0.661 0.501
U 0.117 0.613 0.591
Sb 0.665 0.655 0.000
Sb 0.913 0.400 0.160
Sb 0.677 0.395 0.341
Sb 0.078 0.319 0.410
Sb 0.590 0.315 0.091
Sb 0.325 0.070 0.092
Sb 0.586 0.075 0.406
Sb 0.407 0.905 0.342
Sb 0.670 0.904 0.161
Sb 0.914 0.663 0.341
Sb 0.411 0.659 0.160
Sb 0.080 0.578 0.090
Sb 0.329 0.574 0.403
Sb 0.937 0.412 0.656
Sb 0.674 0.403 0.837
Sb 0.086 0.315 0.908
Sb 0.577 0.328 0.591
Sb 0.329 0.066 0.588
Sb 0.585 0.076 0.910
Sb 0.414 0.904 0.843
Sb 0.678 0.906 0.659
Sb 0.917 0.663 0.840
Sb 0.405 0.676 0.663
Sb 0.330 0.573 0.909
Ir 0.841 0.835 0.000
Ir 0.307 0.832 0.001
Ir 0.147 0.688 0.248
Ir 0.842 0.302 0.504
Ir 0.146 0.140 0.252
Ir 0.707 0.134 0.249
Ir 0.332 0.321 0.003
Ir 0.664 0.655 0.255
Ir 0.854 0.842 0.501
Ir 0.282 0.838 0.499
Ir 0.126 0.741 0.756
Ir 0.845 0.297 0.998
Ir 0.154 0.134 0.749
Ir 0.672 0.155 0.748
Ir 0.321 0.329 0.504
Ir 0.669 0.657 0.745
U has 8 to 11 neighbours at 2.63–3.85 Å (uncounted ones from 3.38); Sb has 5 to 9 neighbours at 2.62–3.79 Å (uncounted ones from 3.25); Ir has 6 to 8 neighbours at 2.62–3.75 Å (uncounted ones from 2.83, among them Ir).
Volume 22.17 Å³/atom. Energy +35.8 meV/atom.

S21, with 48 atoms in the cell that was calculated:
P1; a 9.218, b 11.686, c 11.706, α 76.9, β 67.0, γ 67.1
U 0.014 0.119 0.874
U 0.979 0.879 0.131
U 0.674 0.087 0.576
U 0.000 0.616 0.389
U 0.000 0.382 0.622
U 0.670 0.580 0.082
U 0.335 0.165 0.168
U 0.379 0.784 0.957
Sb 0.345 0.638 0.695
Sb 0.082 0.636 0.963
Sb 0.336 0.454 0.132
Sb 0.915 0.932 0.748
Sb 0.414 0.246 0.426
Sb 0.678 0.368 0.549
Sb 0.424 0.057 0.860
Sb 0.599 0.211 0.881
Sb 0.333 0.377 0.699
Sb 0.098 0.319 0.003
Sb 0.600 0.519 0.834
Sb 0.927 0.114 0.289
Sb 0.674 0.797 0.615
Sb 0.088 0.135 0.454
Sb 0.332 0.948 0.635
Sb 0.920 0.426 0.246
Sb 0.668 0.866 0.051
Sb 0.419 0.546 0.368
Sb 0.586 0.700 0.390
Sb 0.321 0.880 0.209
Sb 0.088 0.821 0.511
Sb 0.590 0.004 0.327
Sb 0.925 0.612 0.799
Sb 0.683 0.294 0.114
Ir 0.158 0.574 0.578
Ir 0.703 0.575 0.579
Ir 0.854 0.903 0.403
Ir 0.158 0.347 0.345
Ir 0.854 0.175 0.672
Ir 0.303 0.171 0.673
Ir 0.674 0.330 0.333
Ir 0.340 0.424 0.911
Ir 0.160 0.064 0.064
Ir 0.692 0.076 0.079
Ir 0.872 0.387 0.896
Ir 0.165 0.838 0.844
Ir 0.840 0.675 0.178
Ir 0.266 0.678 0.190
Ir 0.665 0.827 0.836
Ir 0.336 0.918 0.415
U has 8 to 10 neighbours at 2.58–3.79 Å (uncounted ones from 3.40); Sb has 5 to 8 neighbours at 2.62–3.99 Å (uncounted ones from 3.13); Ir has 6 to 8 neighbours at 2.58–3.75 Å (uncounted ones from 2.80).
Volume 22.20 Å³/atom. Energy +36.8 meV/atom.

S22, with 48 atoms in the cell that was calculated:
P1; a 9.255, b 11.644, c 11.711, α 76.9, β 66.9, γ 67.7
U 0.021 0.125 0.870
U 0.014 0.366 0.629
U 0.680 0.093 0.568
U 0.342 0.167 0.159
U 0.968 0.894 0.122
U 0.637 0.606 0.069
U 0.345 0.663 0.666
U 0.391 0.756 0.960
Sb 0.325 0.873 0.201
Sb 0.091 0.820 0.503
Sb 0.433 0.049 0.855
Sb 0.937 0.115 0.282
Sb 0.419 0.249 0.420
Sb 0.674 0.800 0.614
Sb 0.335 0.953 0.631
Sb 0.590 0.007 0.325
Sb 0.599 0.701 0.375
Sb 0.097 0.133 0.446
Sb 0.687 0.370 0.544
Sb 0.924 0.929 0.743
Sb 0.009 0.582 0.412
Sb 0.346 0.381 0.696
Sb 0.104 0.321 0.997
Sb 0.435 0.543 0.360
Sb 0.935 0.611 0.790
Sb 0.687 0.301 0.109
Sb 0.340 0.476 0.129
Sb 0.609 0.514 0.823
Sb 0.606 0.209 0.876
Sb 0.094 0.638 0.950
Sb 0.674 0.873 0.040
Sb 0.929 0.423 0.235
Ir 0.702 0.078 0.076
Ir 0.176 0.341 0.328
Ir 0.861 0.176 0.666
Ir 0.176 0.571 0.570
Ir 0.316 0.174 0.667
Ir 0.848 0.915 0.408
Ir 0.685 0.325 0.332
Ir 0.341 0.914 0.411
Ir 0.693 0.582 0.574
Ir 0.161 0.854 0.852
Ir 0.828 0.662 0.152
Ir 0.174 0.070 0.061
Ir 0.150 0.724 0.218
Ir 0.878 0.391 0.891
Ir 0.671 0.822 0.833
Ir 0.349 0.424 0.911
U has 7 to 10 neighbours at 2.45–3.53 Å (uncounted ones from 3.35); Sb has 5 to 8 neighbours at 2.60–3.86 Å (uncounted ones from 3.38); Ir has 4 to 8 neighbours at 2.45–3.67 Å (uncounted ones from 2.83, among them Ir).
Volume 22.27 Å³/atom. Energy +37.7 meV/atom.

S23, with 48 atoms in the cell that was calculated:
P1; a 7.300, b 9.217, c 15.939, α 89.9, β 89.7, γ 90.0
U 0.227 0.500 0.522
U 0.876 0.300 0.369
U 0.531 0.024 0.332
U 0.006 0.508 0.172
U 0.249 0.005 0.006
U 0.750 0.012 0.007
U 0.510 0.506 0.844
U 0.021 0.007 0.676
Sb 0.686 0.636 0.049
Sb 0.327 0.370 0.049
Sb 0.195 0.126 0.463
Sb 0.827 0.885 0.207
Sb 0.690 0.757 0.674
Sb 0.184 0.130 0.211
Sb 0.311 0.390 0.299
Sb 0.688 0.629 0.293
Sb 0.696 0.252 0.183
Sb 0.321 0.758 0.167
Sb 0.825 0.879 0.464
Sb 0.184 0.759 0.342
Sb 0.685 0.139 0.546
Sb 0.330 0.260 0.674
Sb 0.189 0.633 0.964
Sb 0.826 0.387 0.710
Sb 0.826 0.761 0.846
Sb 0.186 0.634 0.716
Sb 0.330 0.887 0.803
Sb 0.646 0.517 0.501
Sb 0.336 0.869 0.546
Sb 0.690 0.131 0.799
Sb 0.824 0.375 0.966
Sb 0.185 0.256 0.844
Ir 0.004 0.233 0.081
Ir 0.956 0.575 0.425
Ir 0.508 0.762 0.415
Ir 0.008 0.781 0.078
Ir 0.504 0.275 0.424
Ir 0.505 0.004 0.153
Ir 0.983 0.022 0.337
Ir 0.501 0.505 0.171
Ir 0.010 0.757 0.588
Ir 0.008 0.008 0.857
Ir 0.507 0.231 0.930
Ir 0.010 0.256 0.587
Ir 0.506 0.783 0.933
Ir 0.502 0.511 0.665
Ir 0.002 0.507 0.840
Ir 0.505 0.008 0.672
U has 6 to 13 neighbours at 2.61–3.80 Å (uncounted ones from 3.35); Sb has 5 to 8 neighbours at 2.62–3.78 Å (uncounted ones from 3.43); Ir has 4 to 8 neighbours at 2.61–3.77 Å (uncounted ones from 2.82, among them Ir).
Volume 22.34 Å³/atom. Energy +37.9 meV/atom.

S24, with 12 atoms in the cell that was calculated:
P2/m; a 8.078, b 4.283, c 8.216, α 90.0, β 91.8, γ 90.0
U 2m 0.421 0.000 0.637
Sb 2m 0.061 0.000 0.837
Sb 2n 0.172 0.500 0.489
Sb 2n 0.355 0.500 0.132
Ir 2m 0.751 0.000 0.682
Ir 2n 0.293 0.500 0.808
U has 7 neighbours at 2.62–3.16 Å; Sb has 5 or 6 neighbours at 2.65–3.39 Å (uncounted ones from 3.23); Ir has 4 or 7 neighbours at 2.65–2.93 Å (uncounted ones from 2.86).
Volume 23.68 Å³/atom. Energy +38.0 meV/atom.

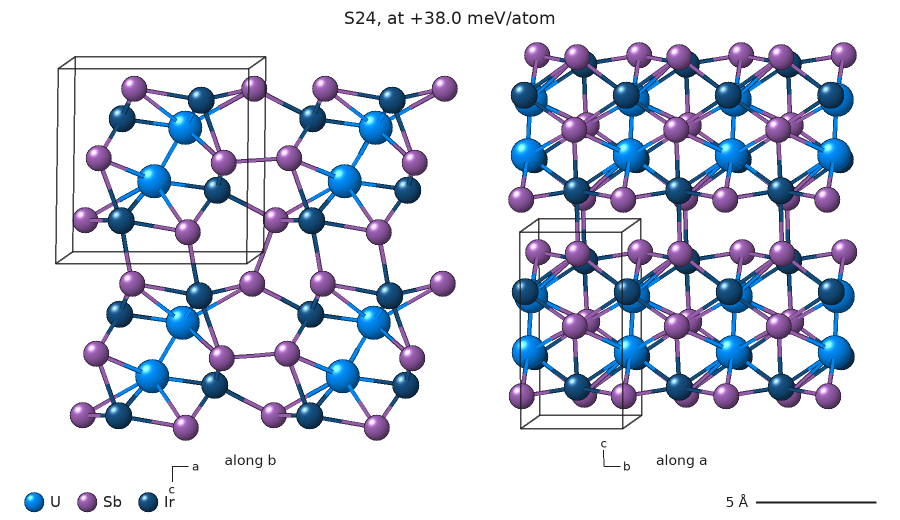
S24, at +38.0 meV/atom, seen along b (left) and along a (right), with its conventional cell outlined.

S25, with 12 atoms in the cell that was calculated:
P1; a 4.237, b 5.026, c 13.264, α 91.4, β 92.2, γ 91.1
U 0.227 0.470 0.286
U 0.771 0.529 0.714
Sb 0.797 0.739 0.970
Sb 0.255 0.259 0.538
Sb 0.202 0.262 0.030
Sb 0.745 0.740 0.462
Sb 0.282 0.022 0.773
Sb 0.719 0.979 0.227
Ir 0.765 0.028 0.644
Ir 0.264 0.525 0.851
Ir 0.237 0.972 0.356
Ir 0.736 0.476 0.149
U has 5 neighbours at 2.66–3.31 Å (uncounted ones from 3.36); Sb has 6 or 8 neighbours at 2.71–3.53 Å (uncounted ones from 3.35); Ir has 5 or 6 neighbours at 2.66–2.88 Å (uncounted ones from 2.81).
Volume 23.50 Å³/atom. Energy +38.7 meV/atom.

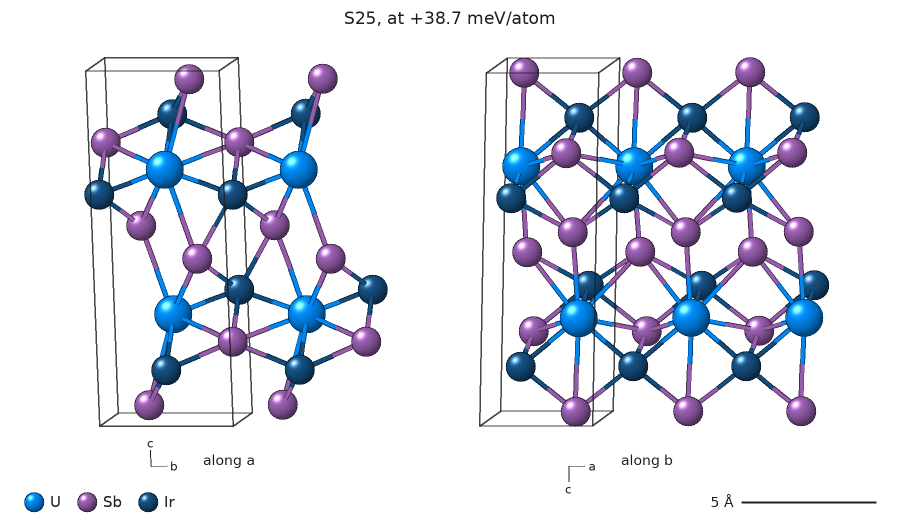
S25, at +38.7 meV/atom, seen along a (left) and along b (right), with its conventional cell outlined.

S26, with 18 atoms in the cell that was calculated:
P1; a 4.281, b 5.023, c 19.644, α 90.9, β 90.0, γ 90.0
U 0.000 0.252 0.333
U 0.000 0.729 0.663
U 0.000 0.777 0.999
Sb 0.500 0.737 0.290
Sb 0.999 0.027 0.164
Sb 0.500 0.499 0.117
Sb 0.500 0.211 0.628
Sb 0.999 0.494 0.497
Sb 0.501 0.975 0.452
Sb 0.500 0.264 0.955
Sb 0.000 0.940 0.830
Sb 0.500 0.516 0.778
Ir 0.001 0.281 0.041
Ir 0.500 0.237 0.238
Ir 0.001 0.755 0.375
Ir 0.500 0.711 0.571
Ir 0.000 0.235 0.716
Ir 0.500 0.756 0.906
U has 4 or 8 neighbours at 2.64–3.32 Å (uncounted ones from 3.36); Sb has 5 to 8 neighbours at 2.67–3.48 Å (uncounted ones from 3.29); Ir has 5 or 7 neighbours at 2.64–2.84 Å (uncounted ones from 2.82).
Volume 23.47 Å³/atom. Energy +43.2 meV/atom.

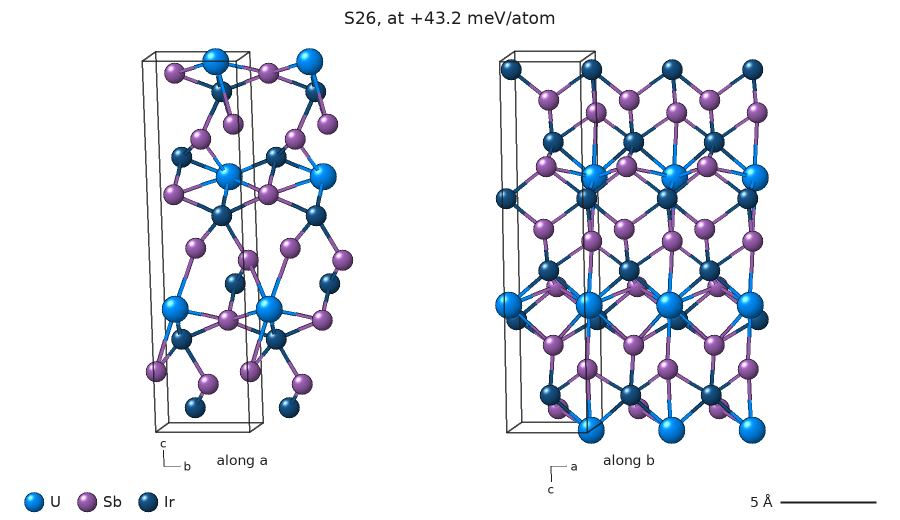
S26, at +43.2 meV/atom, seen along a (left) and along b (right), with its conventional cell outlined.

S27, with 48 atoms in the cell that was calculated:
P1; a 7.293, b 9.137, c 16.116, α 90.5, β 90.3, γ 90.0
U 0.306 0.508 0.479
U 0.503 0.014 0.674
U 0.977 0.478 0.857
U 0.244 0.995 0.001
U 0.733 0.990 0.999
U 0.671 0.512 0.479
U 0.475 0.499 0.152
U 0.986 0.004 0.332
Sb 0.308 0.636 0.955
Sb 0.674 0.764 0.833
Sb 0.812 0.143 0.539
Sb 0.172 0.890 0.794
Sb 0.168 0.266 0.658
Sb 0.823 0.137 0.801
Sb 0.663 0.382 0.708
Sb 0.303 0.260 0.832
Sb 0.656 0.365 0.954
Sb 0.319 0.636 0.709
Sb 0.169 0.876 0.540
Sb 0.814 0.753 0.660
Sb 0.308 0.135 0.455
Sb 0.673 0.256 0.328
Sb 0.807 0.632 0.037
Sb 0.162 0.380 0.287
Sb 0.165 0.757 0.159
Sb 0.814 0.629 0.287
Sb 0.672 0.884 0.202
Sb 0.303 0.756 0.329
Sb 0.670 0.879 0.456
Sb 0.302 0.123 0.202
Sb 0.151 0.363 0.031
Sb 0.805 0.250 0.157
Ir 0.989 0.505 0.538
Ir 0.993 0.510 0.701
Ir 0.489 0.748 0.578
Ir 0.990 0.785 0.923
Ir 0.491 0.271 0.576
Ir 0.490 0.015 0.854
Ir 0.987 0.011 0.665
Ir 0.493 0.511 0.833
Ir 0.990 0.736 0.419
Ir 0.985 0.004 0.136
Ir 0.479 0.228 0.072
Ir 0.989 0.275 0.417
Ir 0.488 0.778 0.074
Ir 0.488 0.506 0.324
Ir 0.989 0.503 0.160
Ir 0.489 0.005 0.330
U has 6 to 9 neighbours at 2.50–3.73 Å (uncounted ones from 3.35); Sb has 5 to 7 neighbours at 2.62–3.80 Å (uncounted ones from 3.20); Ir has 3 to 8 neighbours at 2.50–3.79 Å (uncounted ones from 2.86).
Volume 22.37 Å³/atom. Energy +45.9 meV/atom.

S28, with 48 atoms in the cell that was calculated:
P1; a 7.301, b 9.214, c 16.192, α 88.7, β 89.2, γ 89.9
U 0.271 0.008 0.182
U 0.747 0.504 0.342
U 0.407 0.425 0.184
U 0.500 0.000 0.500
U 0.000 0.000 0.500
U 0.253 0.496 0.658
U 0.730 0.993 0.818
U 0.594 0.574 0.816
Sb 0.300 0.512 0.998
Sb 0.576 0.130 0.037
Sb 0.068 0.636 0.459
Sb 0.439 0.763 0.339
Sb 0.424 0.870 0.963
Sb 0.925 0.898 0.301
Sb 0.063 0.741 0.835
Sb 0.565 0.155 0.293
Sb 0.077 0.257 0.335
Sb 0.436 0.368 0.460
Sb 0.064 0.640 0.221
Sb 0.940 0.875 0.048
Sb 0.580 0.758 0.168
Sb 0.059 0.125 0.952
Sb 0.419 0.242 0.831
Sb 0.565 0.632 0.540
Sb 0.936 0.359 0.779
Sb 0.923 0.744 0.665
Sb 0.436 0.845 0.707
Sb 0.700 0.489 0.002
Sb 0.937 0.259 0.165
Sb 0.076 0.101 0.699
Sb 0.932 0.364 0.541
Sb 0.561 0.237 0.661
Ir 0.756 0.225 0.426
Ir 0.755 0.505 0.168
Ir 0.254 0.755 0.096
Ir 0.749 0.784 0.429
Ir 0.250 0.239 0.080
Ir 0.252 0.008 0.356
Ir 0.748 0.013 0.169
Ir 0.274 0.503 0.333
Ir 0.749 0.760 0.920
Ir 0.747 0.992 0.644
Ir 0.251 0.216 0.571
Ir 0.746 0.245 0.904
Ir 0.244 0.774 0.575
Ir 0.245 0.495 0.832
Ir 0.727 0.497 0.667
Ir 0.251 0.987 0.831
U has 6 to 12 neighbours at 2.66–3.68 Å (uncounted ones from 3.37); Sb has 5 to 8 neighbours at 2.62–3.74 Å (uncounted ones from 3.41); Ir has 5 to 8 neighbours at 2.62–3.81 Å (uncounted ones from 2.81).
Volume 22.69 Å³/atom. Energy +46.2 meV/atom.

S29, with 48 atoms in the cell that was calculated:
P1; a 9.138, b 9.272, c 14.613, α 89.7, β 89.9, γ 60.7
U 0.983 0.041 0.653
U 0.001 0.002 0.879
U 0.662 0.683 0.746
U 0.332 0.339 0.999
U 0.002 0.997 0.120
U 0.983 0.048 0.344
U 0.662 0.679 0.256
U 0.390 0.288 0.497
Sb 0.591 0.089 0.841
Sb 0.577 0.343 0.661
Sb 0.673 0.937 0.585
Sb 0.670 0.420 0.912
Sb 0.914 0.679 0.909
Sb 0.914 0.427 0.590
Sb 0.086 0.588 0.666
Sb 0.077 0.335 0.844
Sb 0.326 0.097 0.664
Sb 0.326 0.598 0.842
Sb 0.409 0.925 0.912
Sb 0.403 0.687 0.591
Sb 0.591 0.091 0.333
Sb 0.589 0.334 0.156
Sb 0.669 0.923 0.089
Sb 0.668 0.416 0.416
Sb 0.918 0.691 0.412
Sb 0.914 0.419 0.089
Sb 0.082 0.594 0.158
Sb 0.080 0.351 0.343
Sb 0.323 0.089 0.160
Sb 0.333 0.585 0.336
Sb 0.403 0.926 0.411
Sb 0.411 0.677 0.090
Ir 0.147 0.157 0.001
Ir 0.148 0.708 0.000
Ir 0.305 0.856 0.752
Ir 0.087 0.918 0.497
Ir 0.845 0.855 0.748
Ir 0.836 0.327 0.750
Ir 0.664 0.675 0.000
Ir 0.330 0.341 0.758
Ir 0.156 0.177 0.501
Ir 0.202 0.599 0.502
Ir 0.307 0.850 0.250
Ir 0.699 0.156 0.000
Ir 0.849 0.851 0.247
Ir 0.835 0.331 0.251
Ir 0.663 0.680 0.500
Ir 0.333 0.337 0.244
U has 6 to 9 neighbours at 2.50–3.53 Å (uncounted ones from 3.38); Sb has 4 to 8 neighbours at 2.63–3.80 Å (uncounted ones from 3.03); Ir has 4 to 8 neighbours at 2.50–3.74 Å (uncounted ones from 2.96).
Volume 22.48 Å³/atom. Energy +48.0 meV/atom.

S30, with 48 atoms in the cell that was calculated:
P1; a 7.304, b 9.194, c 16.222, α 89.8, β 89.5, γ 90.0
U 0.458 0.015 0.686
U 0.023 0.524 0.838
U 0.186 0.973 0.810
U 0.676 0.459 0.676
U 0.793 0.022 0.998
U 0.287 0.019 0.006
U 0.518 0.515 0.155
U 0.017 0.016 0.317
Sb 0.453 0.520 0.495
Sb 0.839 0.149 0.535
Sb 0.348 0.658 0.952
Sb 0.721 0.791 0.835
Sb 0.701 0.886 0.458
Sb 0.346 0.767 0.328
Sb 0.828 0.179 0.777
Sb 0.360 0.282 0.832
Sb 0.718 0.385 0.954
Sb 0.336 0.681 0.723
Sb 0.215 0.887 0.533
Sb 0.849 0.791 0.662
Sb 0.345 0.146 0.450
Sb 0.701 0.272 0.332
Sb 0.847 0.647 0.038
Sb 0.202 0.393 0.286
Sb 0.206 0.770 0.160
Sb 0.848 0.641 0.287
Sb 0.706 0.893 0.199
Sb 0.056 0.515 0.494
Sb 0.203 0.293 0.658
Sb 0.350 0.142 0.201
Sb 0.201 0.384 0.033
Sb 0.843 0.265 0.161
Ir 0.031 0.229 0.915
Ir 0.017 0.536 0.664
Ir 0.529 0.766 0.588
Ir 0.034 0.806 0.925
Ir 0.525 0.263 0.583
Ir 0.540 0.034 0.870
Ir 0.048 0.030 0.660
Ir 0.558 0.527 0.828
Ir 0.023 0.779 0.408
Ir 0.029 0.019 0.142
Ir 0.527 0.249 0.070
Ir 0.023 0.255 0.406
Ir 0.524 0.786 0.074
Ir 0.524 0.518 0.318
Ir 0.028 0.516 0.160
Ir 0.530 0.016 0.327
U has 7 to 9 neighbours at 2.59–3.72 Å (uncounted ones from 3.39); Sb has 4 to 8 neighbours at 2.61–3.86 Å (uncounted ones from 3.42); Ir has 5 to 8 neighbours at 2.59–3.75 Å (uncounted ones from 2.81, among them Ir).
Volume 22.70 Å³/atom. Energy +48.2 meV/atom.

S31, with 12 atoms in the cell that was calculated:
P1; a 6.468, b 6.469, c 6.470, α 90.2, β 90.2, γ 90.2
U 0.094 0.094 0.094
U 0.345 0.345 0.344
Sb 0.653 0.185 0.937
Sb 0.444 0.687 0.923
Sb 0.936 0.653 0.184
Sb 0.922 0.444 0.687
Sb 0.184 0.937 0.653
Sb 0.687 0.922 0.444
Ir 0.823 0.823 0.823
Ir 0.789 0.302 0.318
Ir 0.302 0.319 0.789
Ir 0.319 0.788 0.303
U has 4 or 8 neighbours at 2.80–3.09 Å; Sb has 6 neighbours at 2.61–3.65 Å (uncounted ones from 3.48); Ir has 6 or 7 neighbours at 2.61–3.02 Å.
Volume 22.56 Å³/atom. Energy +48.2 meV/atom.

S32, with 48 atoms in the cell that was calculated:
P1; a 9.250, b 11.736, c 11.813, α 86.2, β 67.2, γ 67.4
U 0.866 0.148 0.133
U 0.610 0.380 0.378
U 0.238 0.099 0.407
U 0.357 0.619 0.622
U 0.256 0.832 0.784
U 0.761 0.577 0.916
U 0.984 0.664 0.342
U 0.973 0.928 0.956
Sb 0.768 0.891 0.794
Sb 0.081 0.832 0.495
Sb 0.528 0.054 0.131
Sb 0.951 0.124 0.699
Sb 0.327 0.261 0.572
Sb 0.521 0.800 0.381
Sb 0.701 0.962 0.367
Sb 0.403 0.030 0.677
Sb 0.690 0.708 0.618
Sb 0.764 0.145 0.545
Sb 0.946 0.374 0.453
Sb 0.143 0.931 0.255
Sb 0.278 0.387 0.298
Sb 0.571 0.329 0.994
Sb 0.023 0.559 0.635
Sb 0.453 0.619 0.205
Sb 0.823 0.736 0.083
Sb 0.024 0.293 0.883
Sb 0.210 0.457 0.863
Sb 0.897 0.496 0.179
Sb 0.209 0.202 0.105
Sb 0.268 0.639 0.048
Sb 0.450 0.875 0.955
Sb 0.649 0.423 0.754
Ir 0.732 0.091 0.914
Ir 0.189 0.066 0.930
Ir 0.486 0.370 0.639
Ir 0.970 0.178 0.322
Ir 0.257 0.584 0.426
Ir 0.506 0.181 0.327
Ir 0.241 0.928 0.578
Ir 0.987 0.340 0.668
Ir 0.743 0.919 0.576
Ir 0.718 0.581 0.421
Ir 0.983 0.839 0.171
Ir 0.503 0.663 0.839
Ir 0.013 0.689 0.828
Ir 0.736 0.406 0.092
Ir 0.484 0.839 0.168
Ir 0.233 0.425 0.086
U has 6 to 8 neighbours at 2.48–3.52 Å (uncounted ones from 3.35); Sb has 5 to 7 neighbours at 2.63–3.87 Å (uncounted ones from 3.43); Ir has 5 to 8 neighbours at 2.52–3.76 Å (uncounted ones from 2.82).
Volume 22.62 Å³/atom. Energy +48.5 meV/atom.
